# Bound pairs of defects: Cs5K5Rb6Tl5Au6Cl18F9, polymorph F1

The nominal charges in Cs5K5Rb6Tl5Au6Cl18F9 are Cs +1, K +1, Rb +1, Tl +1, Au +1, Cl -1 and F -1.

Defects of opposite charge attract, and two antisites that undo each other can sit side by side. So the cheapest neutral exchanges or pairs of vacancies were put in one cell and relaxed, the first on its chosen site and the second on the nearest site of its kind. A vacancy near its own interstitial wasn't tried. Such a pair may heal, but where it doesn't it can be much cheaper than the two apart. Such a cell is neutral, but its dipole still meets its images. That is taken away as for two point charges, of the size that the two have when apart, in the static permittivity, and half of it joins the error bar, taken at their nominal charges if those are larger.

The supercell of 108 atoms, the settings of VASP's r²SCAN+rVV10, the formation energy and the crystal's chemical potentials are those of the native point defects. There the perfect cell's energy was −2055.0550 eV, and HSE06's band edges gave E_v = −1.148 eV and a gap of 4.00 eV.

## The Cs-on-Rb antisite with the Rb-on-Cs antisite

The two sites are 3.94 Å apart in the perfect crystal. VASP printed this energy after each step of the relaxation, in eV, and then these last iterations.

```
   1 F= -.20549603E+04 E0= -.20549603E+04  d E =-.320012E-26
   1 F= -.20550446E+04 E0= -.20550446E+04  d E =-.205504E+04
   2 F= -.20550621E+04 E0= -.20550621E+04  d E =-.205506E+04
   3 F= -.20550702E+04 E0= -.20550702E+04  d E =-.205507E+04
   4 F= -.20550732E+04 E0= -.20550732E+04  d E =-.205507E+04
   5 F= -.20550723E+04 E0= -.20550723E+04  d E =-.205507E+04
   6 F= -.20550771E+04 E0= -.20550771E+04  d E =-.205508E+04
   7 F= -.20550750E+04 E0= -.20550750E+04  d E =-.205508E+04
   8 F= -.20550779E+04 E0= -.20550779E+04  d E =-.205508E+04
   1 F= -.20550782E+04 E0= -.20550782E+04  d E =-.176135E-19
   1 F= -.20549376E+04 E0= -.20549376E+04  d E =-.867297E-27
   1 F= -.20550773E+04 E0= -.20550773E+04  d E =-.161074E-18

       N       E                     dE             d eps       ncg     rms          rms(c)
...
DAV:   9    -0.205508265920E+04    0.53910E-02   -0.29655E-02  1048   0.351E-01    0.347E-01
DAV:  10    -0.205507960040E+04    0.30588E-02   -0.84170E-03  1072   0.256E-01    0.237E-01
DAV:  11    -0.205507760934E+04    0.19911E-02   -0.12433E-02  1136   0.327E-01    0.155E-01
DAV:  12    -0.205507763065E+04   -0.21316E-04   -0.58873E-03   984   0.148E-01    0.146E-01
DAV:  13    -0.205507737576E+04    0.25489E-03   -0.12463E-03   784   0.702E-02    0.100E-01
DAV:  14    -0.205507726396E+04    0.11181E-03   -0.68008E-04   656   0.525E-02
   1 F= -.20550773E+04 E0= -.20550773E+04  d E =-.161074E-18

  free  energy   TOTEN  =     -2055.07726396 eV
  energy  without entropy=    -2055.07726396  energy(sigma->0) =    -2055.07726396
```

With the other k-point the same atoms gave this.

```
   1 F= -.20550765E+04 E0= -.20550765E+04  d E =-.302582E-16
```

Among the native defects, the two relaxed states gave these values.

| State | E_defect − E_perfect (eV) | Far atoms' constant (V) | E_corr (eV) | E_f against the pure elements, at E_F = 0 (eV) |
|---|---|---|---|---|
| Cs-on-Rb antisite at 0 | −11.070 | 0.000 | 0.000 | −0.14 |
| Rb-on-Cs antisite at 0 | 11.038 | 0.000 | 0.000 | 0.11 |

The pair's cell lies −2055.0773 − (−2055.0550) = −0.022 eV from the perfect one, and its largest force ended at 0.036 eV/Å. The relaxation and the second sampling of k took 34 min of wall time on 16 CPU cores. Far apart the two are cheapest at charges 0 and 0, where they cost (−11.070) + (0.000) + (11.038) + (0.000) = −0.031 eV, counting each one's difference and its correction. Their binding energy is −0.031 − (−0.022) = −0.01 ± 0.01 eV, where a positive value means that they attract. The error bar covers the k-points, the corrections and the three relaxations, and leaves out strain between images and the functional. An exchange adds and removes nothing, so the pair costs −0.02 eV under any conditions.

## The K-on-Rb antisite with the Rb-on-K antisite

The two sites are 4.66 Å apart in the perfect crystal. VASP printed this energy after each step of the relaxation, in eV, and then these last iterations.

```
   1 F= -.20548597E+04 E0= -.20548597E+04  d E =-.889019E-28
   1 F= -.20549873E+04 E0= -.20549873E+04  d E =-.205499E+04
   2 F= -.20550096E+04 E0= -.20550096E+04  d E =-.205501E+04
   3 F= -.20550159E+04 E0= -.20550159E+04  d E =-.205502E+04
   4 F= -.20550197E+04 E0= -.20550197E+04  d E =-.205502E+04
   5 F= -.20550219E+04 E0= -.20550219E+04  d E =-.205502E+04
   6 F= -.20550232E+04 E0= -.20550232E+04  d E =-.205502E+04
   7 F= -.20550270E+04 E0= -.20550270E+04  d E =-.205503E+04
   8 F= -.20550235E+04 E0= -.20550235E+04  d E =-.205502E+04
   9 F= -.20550284E+04 E0= -.20550284E+04  d E =-.205503E+04
   1 F= -.20550294E+04 E0= -.20550294E+04  d E =-.169887E-15
   1 F= -.20549464E+04 E0= -.20549464E+04  d E =-.439859E-11
   1 F= -.20550288E+04 E0= -.20550288E+04  d E =-.490136E-17

       N       E                     dE             d eps       ncg     rms          rms(c)
...
DAV:   9    -0.205503392354E+04    0.42095E-02   -0.31324E-02  1040   0.376E-01    0.334E-01
DAV:  10    -0.205503036614E+04    0.35574E-02   -0.76638E-03  1264   0.320E-01    0.183E-01
DAV:  11    -0.205502949078E+04    0.87537E-03   -0.13182E-02  1112   0.291E-01    0.185E-01
DAV:  12    -0.205502918706E+04    0.30371E-03   -0.26562E-03   920   0.891E-02    0.145E-01
DAV:  13    -0.205502884500E+04    0.34207E-03   -0.16600E-03   712   0.831E-02    0.482E-02
DAV:  14    -0.205502884120E+04    0.37947E-05   -0.12235E-03   720   0.794E-02
   1 F= -.20550288E+04 E0= -.20550288E+04  d E =-.490136E-17

  free  energy   TOTEN  =     -2055.02884120 eV
  energy  without entropy=    -2055.02884120  energy(sigma->0) =    -2055.02884120
```

With the other k-point the same atoms gave this.

```
   1 F= -.20550287E+04 E0= -.20550287E+04  d E =-.199275E-13
```

Among the native defects, the two relaxed states gave these values.

| State | E_defect − E_perfect (eV) | Far atoms' constant (V) | E_corr (eV) | E_f against the pure elements, at E_F = 0 (eV) |
|---|---|---|---|---|
| K-on-Rb antisite at 0 | 7.888 | 0.000 | 0.000 | −0.04 |
| Rb-on-K antisite at 0 | −7.871 | 0.000 | 0.000 | 0.06 |

The pair's cell lies −2055.0288 − (−2055.0550) = 0.026 eV from the perfect one, and its largest force ended at 0.042 eV/Å. The relaxation and the second sampling of k took 64 min of wall time on 16 CPU cores. Far apart the two are cheapest at charges 0 and 0, where they cost (7.888) + (0.000) + (−7.871) + (0.000) = 0.017 eV, counting each one's difference and its correction. Their binding energy is 0.017 − (0.026) = −0.01 ± 0.01 eV, where a positive value means that they attract. The error bar covers the k-points, the corrections and the three relaxations, and leaves out strain between images and the functional. An exchange adds and removes nothing, so the pair costs 0.03 eV under any conditions.

## The Rb-on-Tl antisite with the Tl-on-Rb antisite

The two sites are 3.76 Å apart in the perfect crystal. VASP printed this energy after each step of the relaxation, in eV, and then these last iterations.

```
   1 F= -.20546542E+04 E0= -.20546542E+04  d E =-.138868E-35
   1 F= -.20549171E+04 E0= -.20549171E+04  d E =-.205492E+04
   2 F= -.20549655E+04 E0= -.20549655E+04  d E =-.205497E+04
   3 F= -.20549948E+04 E0= -.20549948E+04  d E =-.205499E+04
   4 F= -.20550106E+04 E0= -.20550106E+04  d E =-.205501E+04
   5 F= -.20550231E+04 E0= -.20550231E+04  d E =-.205502E+04
   6 F= -.20550294E+04 E0= -.20550294E+04  d E =-.205503E+04
   7 F= -.20550336E+04 E0= -.20550336E+04  d E =-.205503E+04
   1 F= -.20550360E+04 E0= -.20550360E+04  d E =-.712136E-26
   1 F= -.20549582E+04 E0= -.20549582E+04  d E =-.204563E-13
   1 F= -.20550373E+04 E0= -.20550373E+04  d E =-.369167E-26

       N       E                     dE             d eps       ncg     rms          rms(c)
...
DAV:  10    -0.205503948350E+04    0.62652E-02   -0.16389E-02  1176   0.421E-01    0.264E-01
DAV:  11    -0.205503827226E+04    0.12112E-02   -0.17378E-02   984   0.291E-01    0.265E-01
DAV:  12    -0.205503786963E+04    0.40263E-03   -0.34143E-03   952   0.106E-01    0.214E-01
DAV:  13    -0.205503743393E+04    0.43570E-03   -0.11662E-03   792   0.825E-02    0.136E-01
DAV:  14    -0.205503724190E+04    0.19202E-03   -0.30620E-03   928   0.144E-01    0.991E-02
DAV:  15    -0.205503726178E+04   -0.19872E-04   -0.11932E-03   760   0.521E-02
   1 F= -.20550373E+04 E0= -.20550373E+04  d E =-.369167E-26

  free  energy   TOTEN  =     -2055.03726178 eV
  energy  without entropy=    -2055.03726178  energy(sigma->0) =    -2055.03726178
```

With the other k-point the same atoms gave this.

```
   1 F= -.20550368E+04 E0= -.20550368E+04  d E =-.440867E-12
```

Among the native defects, the two relaxed states gave these values.

| State | E_defect − E_perfect (eV) | Far atoms' constant (V) | E_corr (eV) | E_f against the pure elements, at E_F = 0 (eV) |
|---|---|---|---|---|
| Rb-on-Tl antisite at 0 | 37.329 | 0.000 | 0.000 | −1.85 |
| Tl-on-Rb antisite at 0 | −37.253 | 0.000 | 0.000 | 1.92 |

The pair's cell lies −2055.0373 − (−2055.0550) = 0.018 eV from the perfect one, and its largest force ended at 0.031 eV/Å. The relaxation and the second sampling of k took 64 min of wall time on 16 CPU cores. Far apart the two are cheapest at charges 0 and 0, where they cost (37.329) + (0.000) + (−37.253) + (0.000) = 0.076 eV, counting each one's difference and its correction. Their binding energy is 0.076 − (0.018) = 0.06 ± 0.01 eV, where a positive value means that they attract. The error bar covers the k-points, the corrections and the three relaxations, and leaves out strain between images and the functional. An exchange adds and removes nothing, so the pair costs 0.02 eV under any conditions.

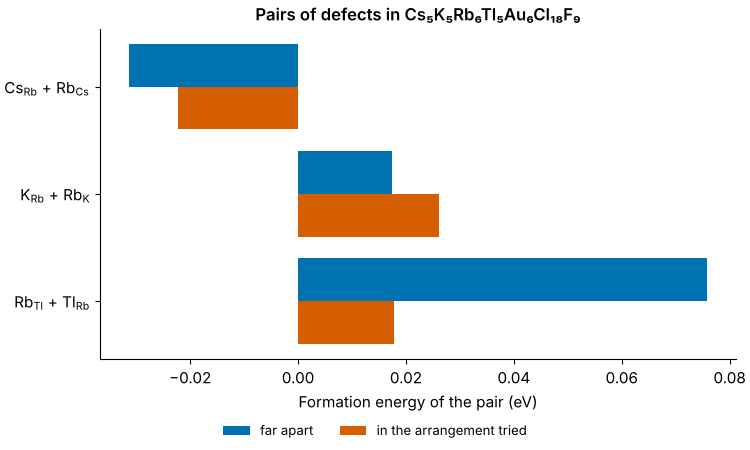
Each neutral pair's formation energy with its two defects far apart, and with the second on the nearest site of its kind to the first one's chosen site, which needn't be the closest pair in the crystal. The difference is their binding energy. A subscript is the site.

One arrangement of each pair was tried: the first defect on its chosen site, and the second on the nearest to that, which needn't be its own best. Another may bind more strongly.
